# Thermoelectric transport: Sr5Ge2Cl2, polymorph S1

The bands are VASP's, in r²SCAN, with a Hubbard U where the polymorph has one.

The nominal charges in Sr5Ge2Cl2 are Sr +2, Ge -4 and Cl -1.

## Thermoelectric transport in Sr5Ge2Cl2 (S1)

The values are those of state S3, which stands for the polymorph. The bands, and any rates of scattering, are those of the calculation of the carriers.

### From the bands alone

The Seebeck coefficient S is the mean entropy that a carrier takes with it, over its charge. It depends on how the time between collisions changes with energy, and not on its size, so with few carriers, all of one kind, the bands nearly settle it. Rigid bands are filled to each doping. Two simple models show how much it hangs on the scattering: one time for all carriers, and a rate in proportion to the density of states, as sound waves give. σ/τ is the conductivity for each second of that one time. A mean S is tr(σS)/tr σ, in which each direction counts by its conductivity, so off-diagonal terms can put it outside the three entries shown. The second model's rate can turn the sign of S, which is that model's doing and no prediction. Where heat excites about as many carriers as the doping gives, electrons and holes cancel in S, which then hangs on the gap and on the ratio of their times.

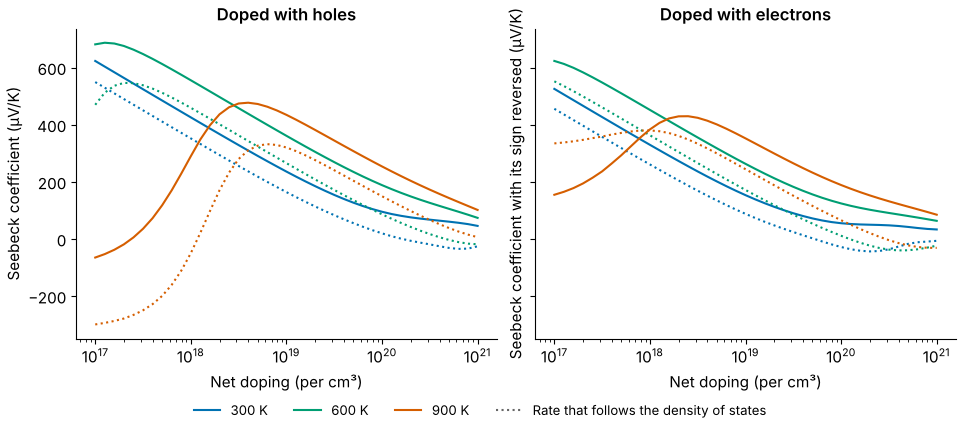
The Seebeck coefficient of Sr5Ge2Cl2 (S1) from its bands alone, for grains side by side. Solid lines give every carrier the same time between collisions, and dotted ones a rate of scattering in proportion to the density of states.

With holes, BoltzTraP2's sums give the following, with S in μV/K:

| T (K) | Net doping per cm³ | Fermi level into the band (eV) | S xx | S yy | S zz | Mean S | Mean S in the second model | σ/τ (S/(m s)) |
| --- | --- | --- | --- | --- | --- | --- | --- | --- |
| 300 | 10¹⁷ | −0.124 | +619 | +639 | +628 | +623 | +549 | 5.46×10¹⁵ |
| 300 | 3×10¹⁷ | −0.095 | +525 | +544 | +533 | +528 | +455 | 1.63×10¹⁶ |
| 300 | 10¹⁸ | −0.064 | +422 | +441 | +430 | +425 | +352 | 5.43×10¹⁶ |
| 300 | 3×10¹⁸ | −0.034 | +329 | +349 | +337 | +333 | +260 | 1.61×10¹⁷ |
| 300 | 10¹⁹ | +0.001 | +231 | +255 | +240 | +236 | +164 | 5.18×10¹⁷ |
| 300 | 3×10¹⁹ | +0.040 | +152 | +183 | +160 | +157 | +86 | 1.42×10¹⁸ |
| 300 | 10²⁰ | +0.098 | +88 | +137 | +86 | +95 | +19 | 3.72×10¹⁸ |
| 300 | 3×10²⁰ | +0.166 | +56 | +103 | +68 | +68 | −18 | 7.69×10¹⁸ |
| 300 | 10²¹ | +0.249 | +29 | +67 | +61 | +45 | −26 | 1.52×10¹⁹ |
| 600 | 10¹⁷ | −0.325 | +688 | +640 | +694 | +681 | +469 | 3.50×10¹⁵ |
| 600 | 3×10¹⁷ | −0.269 | +641 | +692 | +653 | +651 | +540 | 9.89×10¹⁵ |
| 600 | 10¹⁸ | −0.207 | +543 | +607 | +556 | +555 | +459 | 3.27×10¹⁶ |
| 600 | 3×10¹⁸ | −0.150 | +449 | +515 | +463 | +462 | +367 | 9.75×10¹⁶ |
| 600 | 10¹⁹ | −0.086 | +348 | +414 | +362 | +361 | +265 | 3.19×10¹⁷ |
| 600 | 3×10¹⁹ | −0.025 | +259 | +327 | +273 | +273 | +176 | 9.11×10¹⁷ |
| 600 | 10²⁰ | +0.048 | +173 | +241 | +189 | +188 | +86 | 2.64×10¹⁸ |
| 600 | 3×10²⁰ | +0.125 | +111 | +173 | +133 | +129 | +19 | 6.10×10¹⁸ |
| 600 | 10²¹ | +0.229 | +57 | +101 | +81 | +74 | −19 | 1.30×10¹⁹ |
| 900 | 10¹⁷ | −0.427 | −20 | −214 | +65 | −65 | −300 | 3.08×10¹⁶ |
| 900 | 3×10¹⁷ | −0.414 | +74 | −131 | +154 | +28 | −254 | 3.04×10¹⁶ |
| 900 | 10¹⁸ | −0.373 | +319 | +162 | +376 | +290 | −50 | 3.48×10¹⁶ |
| 900 | 3×10¹⁸ | −0.303 | +467 | +467 | +494 | +472 | +270 | 6.71×10¹⁶ |
| 900 | 10¹⁹ | −0.212 | +419 | +478 | +438 | +434 | +320 | 2.04×10¹⁷ |
| 900 | 3×10¹⁹ | −0.125 | +332 | +396 | +351 | +349 | +245 | 5.94×10¹⁷ |
| 900 | 10²⁰ | −0.026 | +237 | +300 | +256 | +254 | +149 | 1.84×10¹⁸ |
| 900 | 3×10²⁰ | +0.072 | +159 | +216 | +178 | +176 | +70 | 4.68×10¹⁸ |
| 900 | 10²¹ | +0.200 | +87 | +128 | +102 | +101 | +6 | 1.11×10¹⁹ |

With four different tenths of the k-points left out of the fit, the mean S at 300 K and 10¹⁹ holes per cm³ is +235.8, +235.1, +235.6 and +235.5.

With electrons, BoltzTraP2's sums give the following, with S in μV/K:

| T (K) | Net doping per cm³ | Fermi level into the band (eV) | S xx | S yy | S zz | Mean S | Mean S in the second model | σ/τ (S/(m s)) |
| --- | --- | --- | --- | --- | --- | --- | --- | --- |
| 300 | 10¹⁷ | −0.094 | −530 | −522 | −521 | −525 | −455 | 9.16×10¹⁵ |
| 300 | 3×10¹⁷ | −0.066 | −436 | −428 | −426 | −431 | −362 | 2.74×10¹⁶ |
| 300 | 10¹⁸ | −0.033 | −334 | −326 | −325 | −329 | −261 | 9.04×10¹⁶ |
| 300 | 3×10¹⁸ | −0.001 | −245 | −237 | −235 | −240 | −173 | 2.64×10¹⁷ |
| 300 | 10¹⁹ | +0.042 | −158 | −150 | −146 | −153 | −88 | 8.05×10¹⁷ |
| 300 | 3×10¹⁹ | +0.097 | −98 | −90 | −80 | −92 | −27 | 1.98×10¹⁸ |
| 300 | 10²⁰ | +0.175 | −66 | −55 | −8 | −55 | +29 | 4.21×10¹⁸ |
| 300 | 3×10²⁰ | +0.256 | −56 | −45 | +17 | −48 | +38 | 7.26×10¹⁸ |
| 300 | 10²¹ | +0.372 | −39 | −11 | −85 | −33 | +7 | 1.37×10¹⁹ |
| 600 | 10¹⁷ | −0.263 | −626 | −632 | −591 | −623 | −552 | 5.92×10¹⁵ |
| 600 | 3×10¹⁷ | −0.207 | −563 | −548 | −523 | −552 | −465 | 1.71×10¹⁶ |
| 600 | 10¹⁸ | −0.145 | −464 | −447 | −423 | −452 | −363 | 5.65×10¹⁶ |
| 600 | 3×10¹⁸ | −0.087 | −372 | −354 | −330 | −359 | −270 | 1.67×10¹⁷ |
| 600 | 10¹⁹ | −0.020 | −276 | −258 | −231 | −263 | −171 | 5.26×10¹⁷ |
| 600 | 3×10¹⁹ | +0.048 | −200 | −180 | −147 | −186 | −89 | 1.38×10¹⁸ |
| 600 | 10²⁰ | +0.134 | −140 | −118 | −70 | −124 | −11 | 3.36×10¹⁸ |
| 600 | 3×10²⁰ | +0.227 | −106 | −79 | −46 | −92 | +37 | 6.55×10¹⁸ |
| 600 | 10²¹ | +0.356 | −71 | −37 | −112 | −63 | +24 | 1.31×10¹⁹ |
| 900 | 10¹⁷ | −0.340 | −113 | −285 | −27 | −154 | −334 | 3.21×10¹⁶ |
| 900 | 3×10¹⁷ | −0.326 | −196 | −340 | −111 | −231 | −357 | 3.43×10¹⁶ |
| 900 | 10¹⁸ | −0.285 | −373 | −430 | −299 | −383 | −380 | 4.79×10¹⁶ |
| 900 | 3×10¹⁸ | −0.215 | −437 | −426 | −376 | −426 | −337 | 1.06×10¹⁷ |
| 900 | 10¹⁹ | −0.123 | −368 | −342 | −311 | −352 | −244 | 3.26×10¹⁷ |
| 900 | 3×10¹⁹ | −0.033 | −285 | −257 | −227 | −268 | −155 | 9.10×10¹⁷ |
| 900 | 10²⁰ | +0.073 | −205 | −175 | −148 | −189 | −65 | 2.52×10¹⁸ |
| 900 | 3×10²⁰ | +0.183 | −147 | −116 | −113 | −134 | +2 | 5.58×10¹⁸ |
| 900 | 10²¹ | +0.331 | −90 | −63 | −128 | −85 | +32 | 1.20×10¹⁹ |

With four different tenths of the k-points left out of the fit, the mean S at 300 K and 10¹⁹ electrons per cm³ is −152.5, −152.6, −152.9 and −153.5.

### Limits

The error bar on a Seebeck coefficient from the bands alone is its largest change when a tenth of the k-points is left out of the fit. That covers the sampling alone, and not the functional or the model. Spin–orbit coupling is left out of S3, though heavy elements make up much of a band edge in the run that relaxed the cell, so that side's mass is uncertain. No power factor is given. The least direct gap is under 0.5 eV in the r²SCAN+rVV10 run that relaxed the cell, so the lightest mass is probably too small. The bands are taken as rigid, and as they are at 0 K. Whether the crystal can be doped so far, or survives these temperatures, isn't decided here.
